# Infrared spectrum and reflectivity: RbCu2BO3, polymorph S3

The nominal charges in RbCu2BO3 are Rb +1, Cu +1, B +3 and O -2.

## The lines

A vibration absorbs infrared light if it moves charge. Its dipole p is the sum over the atoms of the Born charge times the mass-weighted eigenvector over the root of the mass. The modes are from r²SCAN+rVV10 and the Born charges from r²SCAN, both in our DFT code. A line's strength, averaged over directions, is 974.88 |p|² in km/mol of cells, with p in e/√amu. For the strongest, at 1187 cm⁻¹ (B2), that is 974.88 × 4.09771 = 3994.8 km/mol, or 998.7 for each of the cell's 4 formula units.

| cm⁻¹ | µm | Symmetry | Strength (km/mol per formula unit) | Share of all (%) | Share along x, y, z (%) | Kinetic energy and motion |
| --- | --- | --- | --- | --- | --- | --- |
| 43.1 | 231.9 | B3 (∥ a) | 0.0713 | 0.0 | 100 0 0 | Rb 67%, O 20% |
| 44.1 | 226.6 | B1 (∥ c) | 1.54 | 0.0 | 0 0 100 | Rb 79% |
| 51.0 | 196.2 | B2 (∥ b) | 0.288 | 0.0 | 0 100 0 | Cu 57%, Rb 24%, O 19% |
| 55.3 | 180.7 | B2 (∥ b) | 1.58 | 0.0 | 0 100 0 | Cu 55%, O 25%, Rb 18% |
| 58.3 | 171.5 | B1 (∥ c) | 0.256 | 0.0 | 0 0 100 | Cu 54%, O 40% |
| 60.7 | 164.6 | B3 (∥ a) | 2.10 | 0.1 | 100 0 0 | Rb 88% |
| 62.7 | 159.6 | B2 (∥ b) | 9.34 | 0.2 | 0 100 0 | Rb 68%, Cu 18% |
| 73.4 | 136.2 | B1 (∥ c) | 1.93 | 0.1 | 0 0 100 | Rb 42%, Cu 38%, O 18% |
| 79.2 | 126.2 | B2 (∥ b) | 0.219 | 0.0 | 0 100 0 | Cu 68%, Rb 18% |
| 89.2 | 112.1 | B3 (∥ a) | 3.40 | 0.1 | 100 0 0 | Cu 47%, Rb 31%, O 22% |
| 103.5 | 96.6 | B1 (∥ c) | 15.8 | 0.4 | 0 0 100 | Rb 69%, Cu 24% |
| 109.9 | 91.0 | B3 (∥ a) | 2.74 | 0.1 | 100 0 0 | Cu 78%, Rb 19% |
| 111.6 | 89.6 | B2 (∥ b) | 1.89 | 0.0 | 0 100 0 | Cu 52%, Rb 45% |
| 117.0 | 85.5 | B1 (∥ c) | 0.0081 | 0.0 | 0 0 100 | Cu 57%, O 36% |
| 120.0 | 83.3 | B3 (∥ a) | 0.495 | 0.0 | 100 0 0 | Cu 96% |
| 120.8 | 82.8 | B2 (∥ b) | 0.0001 | 0.0 | 0 100 0 | Cu 38%, O 37%, Rb 22% |
| 127.7 | 78.3 | B3 (∥ a) | 6.19 | 0.2 | 100 0 0 | Cu 63%, Rb 35% |
| 128.3 | 77.9 | B1 (∥ c) | 0.0286 | 0.0 | 0 0 100 | Cu 78%, Rb 19% |
| 130.1 | 76.9 | B2 (∥ b) | 2.32 | 0.1 | 0 100 0 | Cu 50%, Rb 39% |
| 130.5 | 76.6 | B1 (∥ c) | 0.0257 | 0.0 | 0 0 100 | Cu 62%, O 29% |
| 141.8 | 70.5 | B2 (∥ b) | 3.72 | 0.1 | 0 100 0 | O 49%, Cu 41% |
| 150.1 | 66.6 | B2 (∥ b) | 0.414 | 0.0 | 0 100 0 | Cu 70%, Rb 18% |
| 151.0 | 66.2 | B1 (∥ c) | 3.11 | 0.1 | 0 0 100 | Cu 51%, Rb 30%, O 16% |
| 168.4 | 59.4 | B3 (∥ a) | 2.11 | 0.1 | 100 0 0 | O 64%, Cu 21%; turns BO₃ groups |
| 170.9 | 58.5 | B1 (∥ c) | 6.82 | 0.2 | 0 0 100 | Cu 71%, O 21% |
| 186.4 | 53.6 | B2 (∥ b) | 2.73 | 0.1 | 0 100 0 | O 76% |
| 189.0 | 52.9 | B1 (∥ c) | 0.0099 | 0.0 | 0 0 100 | O 72%; shifts BO₃ groups |
| 191.4 | 52.3 | B2 (∥ b) | 7.19 | 0.2 | 0 100 0 | Cu 57%, O 32% |
| 205.9 | 48.6 | B3 (∥ a) | 37.7 | 1.0 | 100 0 0 | O 61%, Cu 25% |
| 215.3 | 46.4 | B1 (∥ c) | 0.0017 | 0.0 | 0 0 100 | O 84%; turns BO₃ groups |
| 227.3 | 44.0 | B2 (∥ b) | 1.67 | 0.0 | 0 100 0 | O 85%; turns BO₃ groups |
| 238.6 | 41.9 | B3 (∥ a) | 34.2 | 0.9 | 100 0 0 | O 74%, Cu 16% |
| 265.8 | 37.6 | B3 (∥ a) | 1.22 | 0.0 | 100 0 0 | Cu 61%, O 38% |
| 282.5 | 35.4 | B1 (∥ c) | 2.25 | 0.1 | 0 0 100 | Cu 80%, O 18% |
| 334.7 | 29.9 | B3 (∥ a) | 4.44 | 0.1 | 100 0 0 | O 73%, B 19%; shifts BO₃ groups |
| 373.3 | 26.8 | B3 (∥ a) | 1.09 | 0.0 | 100 0 0 | O 80% |
| 394.4 | 25.4 | B1 (∥ c) | 110 | 2.9 | 0 0 100 | O 60%, Cu 29% |
| 397.6 | 25.1 | B2 (∥ b) | 3.92 | 0.1 | 0 100 0 | O 54%, Cu 35% |
| 461.5 | 21.7 | B1 (∥ c) | 9.75 | 0.3 | 0 0 100 | O 51%, Cu 34%, B 15% |
| 469.2 | 21.3 | B2 (∥ b) | 47.7 | 1.3 | 0 100 0 | O 59%, Cu 34% |
| 486.5 | 20.6 | B3 (∥ a) | 2.31 | 0.1 | 100 0 0 | O 87%; stretches Cu–O |
| 503.2 | 19.9 | B1 (∥ c) | 6.93 | 0.2 | 0 0 100 | O 85%; turns BO₃ groups, stretching Cu–O |
| 591.4 | 16.9 | B2 (∥ b) | 98.2 | 2.6 | 0 100 0 | O 57%, Cu 34%; stretches Cu–O |
| 653.1 | 15.3 | B3 (∥ a) | 39.0 | 1.0 | 100 0 0 | B 59%, O 41%; bends BO₃ groups |
| 659.6 | 15.2 | B1 (∥ c) | 1.53 | 0.0 | 0 0 100 | B 78%, O 21%; bends BO₃ groups |
| 679.6 | 14.7 | B3 (∥ a) | 9.49 | 0.3 | 100 0 0 | O 69%, B 31%; bends BO₃ groups |
| 683.8 | 14.6 | B2 (∥ b) | 0.108 | 0.0 | 0 100 0 | B 71%, O 28%; bends BO₃ groups |
| 715.8 | 14.0 | B1 (∥ c) | 6.34 | 0.2 | 0 0 100 | O 76%; bends BO₃ groups |
| 718.6 | 13.9 | B2 (∥ b) | 49.7 | 1.3 | 0 100 0 | O 79%; bends BO₃ groups |
| 732.7 | 13.6 | B2 (∥ b) | 7.83 | 0.2 | 0 100 0 | O 80%; bends BO₃ groups |
| 741.9 | 13.5 | B3 (∥ a) | 8.50 | 0.2 | 100 0 0 | O 85%; bends BO₃ groups |
| 754.3 | 13.3 | B1 (∥ c) | 56.6 | 1.5 | 0 0 100 | O 82%; bends BO₃ groups |
| 982.5 | 10.2 | B3 (∥ a) | 1.23 | 0.0 | 100 0 0 | O 97%; stretches B–O symmetrically |
| 985.6 | 10.1 | B2 (∥ b) | 42.7 | 1.1 | 0 100 0 | O 96%; stretches B–O symmetrically |
| 991.5 | 10.1 | B1 (∥ c) | 9.85 | 0.3 | 0 0 100 | O 95%; stretches B–O symmetrically |
| 1187.3 | 8.4 | B2 (∥ b) | 999 | 26.4 | 0 100 0 | B 68%, O 32%; stretches B–O out of phase |
| 1203.3 | 8.3 | B1 (∥ c) | 431 | 11.4 | 0 0 100 | B 68%, O 32%; stretches B–O out of phase |
| 1232.5 | 8.1 | B3 (∥ a) | 121 | 3.2 | 100 0 0 | B 68%, O 32%; stretches B–O out of phase |
| 1323.1 | 7.6 | B1 (∥ c) | 823 | 21.7 | 0 0 100 | B 72%, O 28%; stretches B–O out of phase |
| 1336.4 | 7.5 | B2 (∥ b) | 619 | 16.3 | 0 100 0 | B 72%, O 28%; stretches B–O out of phase |
| 1373.8 | 7.3 | B3 (∥ a) | 125 | 3.3 | 100 0 0 | B 71%, O 29%; stretches B–O out of phase |

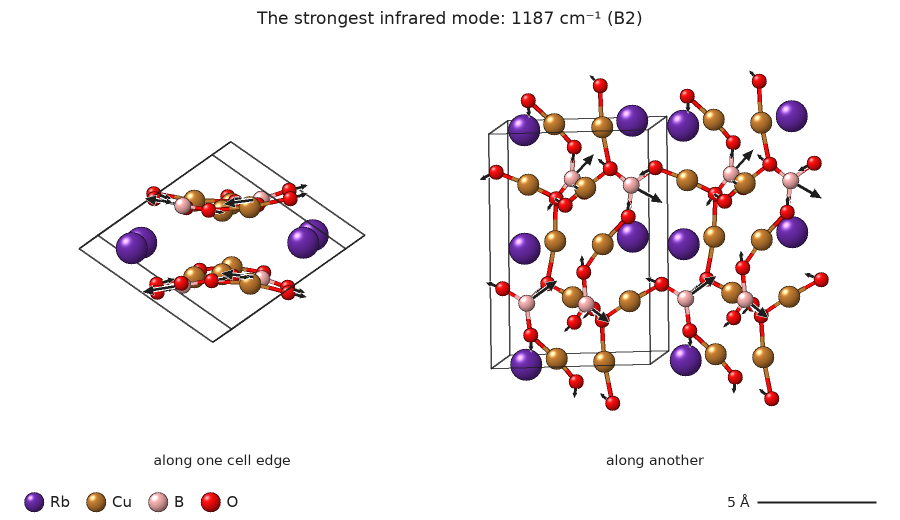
The strongest infrared mode of polymorph S3 of RbCu2BO3, at 1187 cm⁻¹ (B2). Its kinetic energy and motion: B 68%, O 32%; stretches B–O out of phase. The arrows give the atoms' displacements, much enlarged and seen along two edges of the cell. Those under 15% of the largest are left out.

## The spectrum

A line's oscillator tensor is S(αβ) = 4π(e²/4πε₀) p(α) p(β)/V, with e²/4πε₀ = 14.400 eV Å and V = 447.55 Å³, times 521.47² to put it in cm⁻². With ε∞, from the permittivity's run, in the last row:

| cm⁻¹ | S xx | yy | zz | yz | xz | xy |
| --- | --- | --- | --- | --- | --- | --- |
| 43.1 | 32 | 0 | 0 | 0 | 0 | 0 |
| 44.1 | 0 | 0 | 697 | 0 | 0 | 0 |
| 51.0 | 0 | 130 | 0 | 0 | 0 | 0 |
| 55.3 | 0 | 715 | 0 | 0 | 0 | 0 |
| 58.3 | 0 | 0 | 116 | 0 | 0 | 0 |
| 60.7 | 946 | 0 | 0 | 0 | 0 | 0 |
| 62.7 | 0 | 4212 | 0 | 0 | 0 | 0 |
| 73.4 | 0 | 0 | 873 | 0 | 0 | 0 |
| 79.2 | 0 | 99 | 0 | 0 | 0 | 0 |
| 89.2 | 1536 | 0 | 0 | 0 | 0 | 0 |
| 103.5 | 0 | 0 | 7142 | 0 | 0 | 0 |
| 109.9 | 1235 | 0 | 0 | 0 | 0 | 0 |
| 111.6 | 0 | 852 | 0 | 0 | 0 | 0 |
| 117.0 | 0 | 0 | 4 | 0 | 0 | 0 |
| 120.0 | 223 | 0 | 0 | 0 | 0 | 0 |
| 120.8 | 0 | 0 | 0 | 0 | 0 | 0 |
| 127.7 | 2792 | 0 | 0 | 0 | 0 | 0 |
| 128.3 | 0 | 0 | 13 | 0 | 0 | 0 |
| 130.1 | 0 | 1048 | 0 | 0 | 0 | 0 |
| 130.5 | 0 | 0 | 12 | 0 | 0 | 0 |
| 141.8 | 0 | 1676 | 0 | 0 | 0 | 0 |
| 150.1 | 0 | 187 | 0 | 0 | 0 | 0 |
| 151.0 | 0 | 0 | 1402 | 0 | 0 | 0 |
| 168.4 | 950 | 0 | 0 | 0 | 0 | 0 |
| 170.9 | 0 | 0 | 3078 | 0 | 0 | 0 |
| 186.4 | 0 | 1233 | 0 | 0 | 0 | 0 |
| 189.0 | 0 | 0 | 4 | 0 | 0 | 0 |
| 191.4 | 0 | 3245 | 0 | 0 | 0 | 0 |
| 205.9 | 17022 | 0 | 0 | 0 | 0 | 0 |
| 215.3 | 0 | 0 | 1 | 0 | 0 | 0 |
| 227.3 | 0 | 753 | 0 | 0 | 0 | 0 |
| 238.6 | 15441 | 0 | 0 | 0 | 0 | 0 |
| 265.8 | 550 | 0 | 0 | 0 | 0 | 0 |
| 282.5 | 0 | 0 | 1015 | 0 | 0 | 0 |
| 334.7 | 2002 | 0 | 0 | 0 | 0 | 0 |
| 373.3 | 494 | 0 | 0 | 0 | 0 | 0 |
| 394.4 | 0 | 0 | 49419 | 0 | 0 | 0 |
| 397.6 | 0 | 1767 | 0 | 0 | 0 | 0 |
| 461.5 | 0 | 0 | 4400 | 0 | 0 | 0 |
| 469.2 | 0 | 21502 | 0 | 0 | 0 | 0 |
| 486.5 | 1042 | 0 | 0 | 0 | 0 | 0 |
| 503.2 | 0 | 0 | 3125 | 0 | 0 | 0 |
| 591.4 | 0 | 44303 | 0 | 0 | 0 | 0 |
| 653.1 | 17593 | 0 | 0 | 0 | 0 | 0 |
| 659.6 | 0 | 0 | 689 | 0 | 0 | 0 |
| 679.6 | 4279 | 0 | 0 | 0 | 0 | 0 |
| 683.8 | 0 | 49 | 0 | 0 | 0 | 0 |
| 715.8 | 0 | 0 | 2858 | 0 | 0 | 0 |
| 718.6 | 0 | 22433 | 0 | 0 | 0 | 0 |
| 732.7 | 0 | 3533 | 0 | 0 | 0 | 0 |
| 741.9 | 3835 | 0 | 0 | 0 | 0 | 0 |
| 754.3 | 0 | 0 | 25549 | 0 | 0 | 0 |
| 982.5 | 557 | 0 | 0 | 0 | 0 | 0 |
| 985.6 | 0 | 19262 | 0 | 0 | 0 | 0 |
| 991.5 | 0 | 0 | 4445 | 0 | 0 | 0 |
| 1187.3 | 0 | 450532 | 0 | 0 | 0 | 0 |
| 1203.3 | 0 | 0 | 194587 | 0 | 0 | 0 |
| 1232.5 | 54486 | 0 | 0 | 0 | 0 | 0 |
| 1323.1 | 0 | 0 | 371251 | 0 | 0 | 0 |
| 1336.4 | 0 | 279279 | 0 | 0 | 0 | 0 |
| 1373.8 | 56457 | 0 | 0 | 0 | 0 | 0 |
| ε∞ | 3.237 | 3.382 | 3.878 | 0.000 | 0.000 | 0.000 |

Each line is a damped oscillator, which adds S/(ω₀² − ω² − iγω) to ε∞. A harmonic calculation gives no γ, so for drawing and tabulating the curves it is set to 3 cm⁻¹ plus 2% of ω₀, which is a setting and not a result. The peaks' heights rest on that, and their areas don't. With the complex index N = √ε, the reflectivity at normal incidence is |(N − 1)/(N + 1)|² and the absorption coefficient is 4πω Im N, with ω in cm⁻¹. Where a line is strong enough for its longitudinal frequency to lie well above it compared with the damping, the real part of the permittivity along its polarisation is negative over much of the range between the two, so light of that polarisation is strongly reflected there (a reststrahlen band), with a peak reflectivity that depends on the assumed damping.

| cm⁻¹ | ε xx (real, imaginary) | ε yy (real, imaginary) | ε zz (real, imaginary) | Reflectivity along x, y, z (%) | Mean absorption (cm⁻¹) |
| --- | --- | --- | --- | --- | --- |
| 15 | 4.89, 0.01 | 5.99, 0.03 | 6.11, 0.02 | 14.2 17.6 18.0 | 0.810 |
| 30 | 5.01, 0.03 | 6.36, 0.09 | 6.45, 0.09 | 14.6 18.7 18.9 | 5.39 |
| 45 | 5.20, 0.18 | 7.66, 0.41 | 4.53, 3.39 | 15.2 22.1 19.2 | 163 |
| 60 | 6.06, 3.36 | 11.44, 6.84 | 5.69, 0.46 | 21.8 34.1 16.8 | 434 |
| 75 | 4.84, 0.21 | 2.08, 0.57 | 4.81, 1.89 | 14.1 4.1 16.0 | 209 |
| 90 | 3.63, 3.29 | 3.60, 0.16 | 7.11, 0.53 | 17.6 9.6 20.7 | 353 |
| 105 | 5.23, 0.66 | 4.55, 0.28 | -1.14, 10.01 | 15.5 13.1 44.7 | 1133 |
| 120 | 4.93, 0.99 | 4.22, 0.30 | 3.02, 0.35 | 14.9 12.0 7.4 | 200 |
| 135 | 2.87, 0.58 | 4.16, 0.73 | 4.20, 0.18 | 7.1 12.1 11.9 | 222 |
| 150 | 4.12, 0.17 | 3.39, 0.51 | 4.92, 1.52 | 11.6 9.1 15.6 | 325 |
| 165 | 5.02, 0.56 | 4.09, 0.13 | 5.14, 0.75 | 14.8 11.4 15.3 | 223 |
| 180 | 5.16, 0.33 | 4.93, 0.45 | 3.37, 0.35 | 15.2 14.5 8.8 | 203 |
| 195 | 7.41, 1.22 | 2.39, 1.31 | 4.03, 0.08 | 21.8 7.6 11.2 | 531 |
| 210 | -1.30, 5.10 | 3.51, 0.14 | 4.28, 0.04 | 38.0 9.2 12.1 | 1635 |
| 225 | 3.50, 1.03 | 3.91, 0.37 | 4.44, 0.03 | 10.3 10.9 12.7 | 351 |
| 240 | -0.40, 7.52 | 3.74, 0.06 | 4.56, 0.03 | 38.6 10.1 13.1 | 2026 |
| 255 | 0.81, 0.54 | 3.90, 0.03 | 4.68, 0.04 | 2.2 10.7 13.5 | 325 |
| 270 | 1.68, 0.29 | 3.99, 0.02 | 4.85, 0.08 | 1.9 11.1 14.1 | 152 |
| 285 | 2.22, 0.10 | 4.06, 0.02 | 4.64, 0.34 | 3.9 11.3 13.5 | 142 |
| 300 | 2.53, 0.07 | 4.12, 0.02 | 4.84, 0.07 | 5.2 11.5 14.1 | 52.9 |
| 315 | 2.78, 0.07 | 4.17, 0.02 | 5.04, 0.07 | 6.3 11.7 14.7 | 56.1 |
| 330 | 3.07, 0.35 | 4.23, 0.02 | 5.26, 0.09 | 7.6 11.9 15.4 | 173 |
| 345 | 2.63, 0.14 | 4.29, 0.03 | 5.58, 0.15 | 5.7 12.2 16.4 | 116 |
| 360 | 2.85, 0.06 | 4.36, 0.03 | 6.13, 0.29 | 6.6 12.4 18.1 | 126 |
| 375 | 2.87, 0.14 | 4.46, 0.05 | 7.37, 0.85 | 6.7 12.8 21.5 | 329 |
| 390 | 2.95, 0.03 | 4.63, 0.18 | 10.03, 6.98 | 7.0 13.4 32.9 | 1790 |
| 405 | 3.02, 0.02 | 4.34, 0.19 | -0.23, 2.42 | 7.3 12.4 24.1 | 2044 |
| 420 | 3.07, 0.02 | 4.58, 0.10 | 2.15, 0.52 | 7.5 13.2 4.2 | 359 |
| 435 | 3.12, 0.01 | 4.84, 0.15 | 3.05, 0.25 | 7.7 14.1 7.5 | 200 |
| 450 | 3.16, 0.02 | 5.33, 0.38 | 3.63, 0.30 | 7.8 15.7 9.8 | 308 |
| 465 | 3.21, 0.02 | 6.01, 2.59 | 3.24, 0.67 | 8.0 20.2 8.7 | 1381 |
| 480 | 3.28, 0.09 | 2.77, 0.94 | 3.55, 0.16 | 8.3 7.5 9.4 | 700 |
| 495 | 3.14, 0.07 | 3.60, 0.24 | 3.87, 0.25 | 7.8 9.6 10.7 | 306 |
| 510 | 3.21, 0.02 | 3.97, 0.14 | 3.54, 0.27 | 8.0 11.0 9.4 | 240 |
| 525 | 3.25, 0.02 | 4.24, 0.12 | 3.74, 0.07 | 8.2 12.0 10.1 | 116 |
| 540 | 3.29, 0.02 | 4.50, 0.14 | 3.87, 0.04 | 8.4 12.9 10.6 | 113 |
| 555 | 3.33, 0.02 | 4.85, 0.24 | 3.95, 0.03 | 8.5 14.1 10.9 | 156 |
| 570 | 3.37, 0.02 | 5.49, 0.58 | 4.02, 0.03 | 8.7 16.3 11.2 | 325 |
| 585 | 3.42, 0.03 | 6.47, 2.96 | 4.08, 0.03 | 8.9 21.8 11.4 | 1429 |
| 600 | 3.50, 0.05 | 1.53, 2.16 | 4.14, 0.03 | 9.2 11.5 11.6 | 1922 |
| 615 | 3.61, 0.08 | 2.64, 0.48 | 4.19, 0.03 | 9.6 6.1 11.8 | 454 |
| 630 | 3.82, 0.20 | 3.20, 0.21 | 4.25, 0.03 | 10.5 8.1 12.0 | 312 |
| 645 | 4.17, 0.87 | 3.52, 0.14 | 4.31, 0.05 | 12.3 9.3 12.2 | 701 |
| 660 | 2.56, 1.02 | 3.75, 0.12 | 4.34, 0.10 | 7.1 10.2 12.3 | 1014 |
| 675 | 2.89, 0.50 | 3.96, 0.13 | 4.38, 0.06 | 7.1 11.0 12.5 | 549 |
| 690 | 2.76, 0.23 | 4.21, 0.21 | 4.49, 0.08 | 6.2 11.9 12.9 | 404 |
| 705 | 2.95, 0.09 | 4.63, 0.59 | 4.63, 0.17 | 7.0 13.6 13.4 | 600 |
| 720 | 3.08, 0.08 | 3.63, 1.87 | 4.58, 0.32 | 7.5 12.8 13.3 | 1737 |
| 735 | 3.18, 0.21 | 3.04, 0.68 | 4.87, 0.39 | 8.0 8.0 14.3 | 1050 |
| 750 | 2.94, 0.18 | 3.33, 0.21 | 4.92, 1.56 | 7.0 8.6 15.7 | 1441 |
| 765 | 3.02, 0.05 | 3.55, 0.11 | 3.32, 0.80 | 7.3 9.4 9.2 | 839 |
| 780 | 3.08, 0.03 | 3.69, 0.08 | 3.69, 0.23 | 7.5 10.0 10.0 | 281 |
| 795 | 3.11, 0.02 | 3.80, 0.06 | 3.90, 0.11 | 7.6 10.4 10.8 | 159 |
| 810 | 3.14, 0.01 | 3.88, 0.05 | 4.03, 0.07 | 7.8 10.7 11.2 | 116 |
| 825 | 3.16, 0.01 | 3.95, 0.05 | 4.12, 0.05 | 7.8 10.9 11.5 | 96.5 |
| 840 | 3.18, 0.01 | 4.02, 0.05 | 4.18, 0.04 | 7.9 11.2 11.8 | 87.6 |
| 855 | 3.20, 0.01 | 4.09, 0.05 | 4.24, 0.04 | 8.0 11.4 12.0 | 84.4 |
| 870 | 3.21, 0.01 | 4.15, 0.05 | 4.29, 0.03 | 8.1 11.7 12.2 | 84.9 |
| 885 | 3.23, 0.01 | 4.22, 0.05 | 4.33, 0.03 | 8.1 11.9 12.3 | 88.6 |
| 900 | 3.24, 0.01 | 4.29, 0.06 | 4.38, 0.03 | 8.2 12.2 12.5 | 95.8 |
| 915 | 3.25, 0.01 | 4.38, 0.07 | 4.42, 0.04 | 8.2 12.5 12.6 | 108 |
| 930 | 3.26, 0.01 | 4.47, 0.09 | 4.47, 0.04 | 8.3 12.8 12.8 | 128 |
| 945 | 3.28, 0.01 | 4.59, 0.12 | 4.52, 0.05 | 8.3 13.2 13.0 | 166 |
| 960 | 3.29, 0.01 | 4.76, 0.21 | 4.59, 0.06 | 8.4 13.8 13.2 | 262 |
| 975 | 3.30, 0.03 | 4.95, 0.53 | 4.66, 0.11 | 8.4 14.6 13.5 | 617 |
| 990 | 3.29, 0.03 | 4.32, 0.83 | 4.65, 0.24 | 8.4 12.8 13.4 | 1083 |
| 1005 | 3.31, 0.01 | 4.33, 0.31 | 4.58, 0.13 | 8.4 12.4 13.2 | 464 |
| 1020 | 3.32, 0.01 | 4.56, 0.19 | 4.67, 0.08 | 8.5 13.1 13.5 | 292 |
| 1035 | 3.34, 0.01 | 4.76, 0.17 | 4.76, 0.08 | 8.6 13.8 13.8 | 264 |
| 1050 | 3.35, 0.01 | 4.96, 0.18 | 4.85, 0.08 | 8.6 14.5 14.1 | 278 |
| 1065 | 3.37, 0.02 | 5.18, 0.21 | 4.94, 0.09 | 8.7 15.2 14.4 | 318 |
| 1080 | 3.39, 0.02 | 5.43, 0.26 | 5.05, 0.11 | 8.8 16.0 14.8 | 382 |
| 1095 | 3.41, 0.02 | 5.75, 0.33 | 5.19, 0.14 | 8.9 17.0 15.2 | 478 |
| 1110 | 3.44, 0.03 | 6.16, 0.45 | 5.35, 0.17 | 9.0 18.2 15.7 | 629 |
| 1125 | 3.47, 0.03 | 6.73, 0.67 | 5.56, 0.23 | 9.1 19.8 16.4 | 876 |
| 1140 | 3.51, 0.04 | 7.59, 1.10 | 5.84, 0.33 | 9.2 22.2 17.2 | 1327 |
| 1155 | 3.56, 0.06 | 8.95, 2.14 | 6.24, 0.51 | 9.4 25.7 18.4 | 2288 |
| 1170 | 3.63, 0.08 | 10.85, 5.41 | 6.86, 0.94 | 9.7 31.9 20.3 | 4899 |
| 1185 | 3.73, 0.13 | 6.29, 13.89 | 7.73, 2.24 | 10.1 42.5 23.4 | 12656 |
| 1200 | 3.89, 0.26 | -2.97, 7.48 | 6.33, 5.80 | 10.8 47.9 27.4 | 17456 |
| 1215 | 4.10, 0.63 | -1.32, 2.77 | 2.19, 3.57 | 11.8 37.0 18.4 | 13414 |
| 1230 | 3.62, 1.57 | 0.30, 1.40 | 2.94, 1.45 | 11.9 13.3 9.6 | 8059 |
| 1245 | 2.56, 0.90 | 1.38, 0.90 | 3.86, 0.90 | 6.7 3.7 11.3 | 4536 |
| 1260 | 2.74, 0.35 | 2.18, 0.72 | 4.65, 0.82 | 6.3 4.8 13.8 | 2819 |
| 1275 | 2.94, 0.18 | 2.88, 0.71 | 5.47, 1.03 | 7.0 7.4 16.6 | 2568 |
| 1290 | 3.08, 0.13 | 3.62, 0.89 | 6.52, 1.73 | 7.5 10.5 20.1 | 3273 |
| 1305 | 3.20, 0.12 | 4.53, 1.47 | 7.78, 3.93 | 8.0 14.4 25.7 | 5795 |
| 1320 | 3.31, 0.14 | 5.48, 3.33 | 5.06, 9.23 | 8.5 20.6 34.7 | 13133 |
| 1335 | 3.46, 0.21 | 2.74, 7.09 | -1.38, 5.78 | 9.1 30.8 39.4 | 19738 |
| 1350 | 3.64, 0.42 | -1.26, 3.90 | -0.66, 2.23 | 9.9 36.3 29.1 | 16780 |
| 1365 | 3.63, 1.03 | -0.53, 1.57 | 0.42, 1.08 | 10.7 27.8 9.7 | 10990 |
| 1380 | 2.59, 1.17 | 0.28, 0.80 | 1.13, 0.63 | 7.6 10.3 2.1 | 6774 |
| 1395 | 2.44, 0.47 | 0.83, 0.48 | 1.61, 0.41 | 5.2 1.8 2.0 | 3313 |
| 1410 | 2.61, 0.21 | 1.20, 0.33 | 1.94, 0.29 | 5.6 0.7 2.9 | 1877 |
| 1425 | 2.73, 0.12 | 1.47, 0.24 | 2.19, 0.22 | 6.1 1.1 3.8 | 1233 |
| 1440 | 2.81, 0.08 | 1.68, 0.18 | 2.38, 0.17 | 6.4 1.8 4.6 | 887 |
| 1455 | 2.87, 0.05 | 1.84, 0.14 | 2.53, 0.13 | 6.7 2.4 5.2 | 676 |
| 1470 | 2.92, 0.04 | 1.97, 0.12 | 2.65, 0.11 | 6.8 2.9 5.7 | 537 |
| 1485 | 2.95, 0.03 | 2.09, 0.10 | 2.76, 0.09 | 7.0 3.3 6.2 | 439 |
| 1500 | 2.97, 0.02 | 2.18, 0.08 | 2.84, 0.08 | 7.1 3.7 6.5 | 367 |
| 1515 | 3.00, 0.02 | 2.26, 0.07 | 2.92, 0.07 | 7.2 4.1 6.8 | 313 |
| 1530 | 3.01, 0.02 | 2.33, 0.06 | 2.98, 0.06 | 7.2 4.4 7.1 | 271 |
| 1545 | 3.03, 0.01 | 2.39, 0.06 | 3.04, 0.05 | 7.3 4.6 7.4 | 237 |
| 1560 | 3.04, 0.01 | 2.45, 0.05 | 3.09, 0.05 | 7.4 4.9 7.6 | 210 |
| 1575 | 3.05, 0.01 | 2.50, 0.04 | 3.14, 0.04 | 7.4 5.1 7.7 | 188 |
| 1590 | 3.07, 0.01 | 2.54, 0.04 | 3.18, 0.04 | 7.4 5.3 7.9 | 169 |

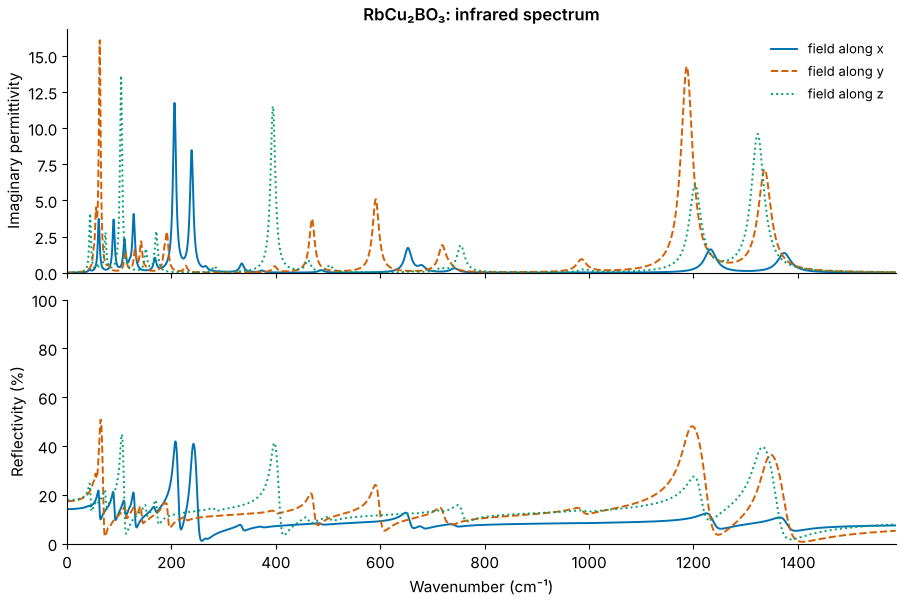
The imaginary permittivity (top) and the reflectivity at normal incidence (bottom) of polymorph S3 of RbCu2BO3, for light polarised along each Cartesian axis. Each line has an assumed width of 3 cm⁻¹ plus 2% of its frequency.

Without damping, the widest bands of negative permittivity are 239–251 cm⁻¹ along x; 1188–1230 cm⁻¹ along y; 1323–1364 cm⁻¹ along z.

## Error bars

The whole strength is 3788 ± 275 km/mol per formula unit. Worked out again, it changes by 275.0 with the Born charges raised by the program's estimate of their error. With the field's response in HSE06 instead it is 3658 km/mol per formula unit, which the error bar leaves out.

The error bars are numerical, and rounded up. They leave out the functional's own error, which is usually the larger, and all effects of temperature.

## Limits

Widths are assumed. Overtones, combinations, free carriers and the shifts that a powder's grains cause are left out.
